# Photoelasticity: La2CeZn3Pb3Br21, polymorph F1

The nominal charges in La2CeZn3Pb3Br21 are La +3, Ce +3, Zn +2, Pb +2 and Br -1.

The state of this polymorph that was run is F1-1.

The modes are from r²SCAN+rVV10 with a Hubbard U of 3.99 eV on Ce, and the response to a field from HSE06, in our DFT code. The log of the vibrations tells of the spins and the U.

A strain changes the refractive indices. The photoelastic tensor p is the slope of the inverse of ε∞ against the strain.

The relaxed cell was strained in each of the six ways, in both senses, with the atoms held at their fractional places. The stress in GPa, positive in tension, and the forces in eV/Å are from r²SCAN+rVV10 with a Hubbard U of 3.99 eV on Ce on a mesh of 3×3×2 k-points. ε∞ is from HSE06 on a mesh of 2×2×1. Shears are engineering strains, and tensors are listed as xx, yy, zz, yz, xz and xy. Our DFT code returned:

```
strain xx +1%
stress 0.7170 0.2785 0.2176 -0.0074 -0.0436 0.0062
ε∞ 4.090001 4.252718 4.180728 -0.000414 -0.088540 0.030213
Zn1 0.03126 0.04159 0.03330
Zn2 0.00389 -0.04221 0.03853
Zn3 0.03287 0.04034 0.03198
Zn4 0.00300 -0.04185 0.04074
Zn5 0.03083 0.04108 0.03152
Zn6 0.00256 -0.04101 0.04046
Br1 -0.04903 -0.02942 0.04118
Br2 0.00623 0.00537 -0.00115
Br3 0.05082 0.00697 -0.05071
Br4 0.00594 0.00995 0.00030
Br5 -0.10613 -0.03959 0.01391
Br6 -0.00408 0.01462 -0.00248
Br7 0.03025 0.03189 -0.06021
Br8 0.09143 0.00903 -0.00331
Br9 -0.03109 0.00421 0.03951
Br10 0.03129 0.00427 -0.02940
Br11 -0.01041 -0.00691 -0.01448
Br12 0.03242 0.00354 -0.01508
Br13 -0.01130 -0.00658 -0.01393
Br14 0.00231 -0.00145 -0.00018
Br15 -0.05417 -0.02804 0.04028
Br16 0.00604 0.00559 -0.00096
Br17 0.04577 0.00741 -0.04926
Br18 0.00430 0.01064 -0.00040
Br19 -0.10851 -0.03836 0.01460
Br20 -0.00544 0.01472 -0.00162
Br21 0.03130 0.03117 -0.05937
Br22 0.09360 0.00889 -0.00151
Br23 -0.02962 0.00521 0.03747
Br24 0.03393 0.00386 -0.03223
Br25 -0.01069 -0.00737 -0.01487
Br26 0.03045 0.00567 -0.01487
Br27 -0.10528 0.02557 0.00462
Br28 0.00284 -0.00078 -0.00186
Br29 -0.04975 -0.02954 0.04105
Br30 0.00577 0.00600 -0.00141
Br31 0.04775 0.00729 -0.05023
Br32 0.00441 0.01103 -0.00026
Br33 -0.10606 -0.03800 0.01288
Br34 -0.00543 0.01551 -0.00203
Br35 0.02965 0.03101 -0.06069
Br36 0.09442 0.00912 -0.00358
Br37 -0.03117 0.00410 0.03875
Br38 0.03311 0.00414 -0.03050
Br39 -0.10359 0.02579 0.00498
Br40 0.02811 0.00604 -0.01462
Br41 -0.10164 0.02803 0.00491
Br42 0.00126 -0.00053 -0.00166
La1 -0.03167 -0.01946 -0.00187
La2 0.04340 0.01242 0.00037
La3 -0.03272 -0.01950 -0.00184
La4 0.04304 0.01210 -0.00019
Ce1 -0.03289 -0.02109 0.00002
Ce2 0.04634 0.01431 -0.00257
Pb1 0.05679 -0.04754 0.02867
Pb2 -0.04026 0.01188 -0.01987
Pb3 0.05601 -0.04830 0.03010
Pb4 -0.04366 0.01240 -0.01949
Pb5 0.05557 -0.04809 0.02862
Pb6 -0.04436 0.01286 -0.02008

strain xx -1%
stress -0.7785 -0.2985 -0.2299 0.0033 0.0502 -0.0127
ε∞ 4.153660 4.300943 4.226555 -0.003647 -0.087584 0.029311
Zn1 -0.04181 -0.04956 -0.03779
Zn2 0.00269 0.04402 -0.04265
Zn3 -0.04098 -0.05022 -0.03754
Zn4 0.00327 0.04482 -0.03938
Zn5 -0.04272 -0.04970 -0.03844
Zn6 0.00108 0.04596 -0.04153
Br1 0.05554 0.03449 -0.04664
Br2 -0.00716 -0.00736 0.00233
Br3 -0.04876 -0.00800 0.05236
Br4 -0.00602 -0.01096 -0.00141
Br5 0.11930 0.04464 -0.01389
Br6 0.00502 -0.01310 0.00174
Br7 -0.03367 -0.03476 0.06730
Br8 -0.09978 -0.00855 0.00754
Br9 0.03434 -0.00588 -0.04076
Br10 -0.03680 -0.00060 0.03354
Br11 0.01128 0.00597 0.01372
Br12 -0.03019 -0.00947 0.01523
Br13 0.01013 0.00666 0.01444
Br14 -0.00020 0.00161 0.00165
Br15 0.05687 0.03504 -0.04574
Br16 -0.00656 -0.00691 0.00294
Br17 -0.05186 -0.00785 0.05286
Br18 -0.00498 -0.01086 -0.00123
Br19 0.11705 0.04544 -0.01354
Br20 0.00400 -0.01300 0.00262
Br21 -0.03687 -0.03417 0.06628
Br22 -0.09908 -0.00849 0.00908
Br23 0.03666 -0.00481 -0.04190
Br24 -0.03571 -0.00165 0.03233
Br25 0.01087 0.00566 0.01350
Br26 -0.03046 -0.00913 0.01515
Br27 0.10443 -0.02478 -0.00719
Br28 -0.00033 0.00203 0.00001
Br29 0.05525 0.03415 -0.04654
Br30 -0.00643 -0.00651 0.00289
Br31 -0.05144 -0.00772 0.05220
Br32 -0.00561 -0.01103 -0.00068
Br33 0.11820 0.04625 -0.01484
Br34 0.00464 -0.01167 0.00311
Br35 -0.03445 -0.03566 0.06728
Br36 -0.09733 -0.00901 0.00696
Br37 0.03383 -0.00631 -0.04124
Br38 -0.03683 -0.00114 0.03393
Br39 0.10675 -0.02468 -0.00662
Br40 -0.03374 -0.00875 0.01549
Br41 0.10764 -0.02356 -0.00722
Br42 -0.00068 0.00077 0.00108
La1 0.03786 0.01893 0.00032
La2 -0.05039 -0.01224 0.00234
La3 0.03830 0.01856 0.00067
La4 -0.04986 -0.01319 0.00186
Ce1 0.03761 0.01788 -0.00038
Ce2 -0.04973 -0.01329 0.00364
Pb1 -0.05958 0.04953 -0.03250
Pb2 0.04564 -0.01463 0.02092
Pb3 -0.05964 0.04898 -0.03071
Pb4 0.04410 -0.01545 0.02250
Pb5 -0.05742 0.04792 -0.03161
Pb6 0.04472 -0.01469 0.02220

strain yy +1%
stress 0.2785 0.7019 0.2897 0.0063 -0.0258 0.0167
ε∞ 4.100267 4.250516 4.184410 -0.001282 -0.087499 0.028442
Zn1 0.02585 -0.04820 0.00198
Zn2 0.01032 0.00630 0.03113
Zn3 0.02710 -0.04949 0.00118
Zn4 0.00961 0.00585 0.03326
Zn5 0.02506 -0.04863 0.00031
Zn6 0.00916 0.00786 0.03239
Br1 -0.00350 -0.00471 0.01459
Br2 0.02315 0.06516 0.01308
Br3 -0.00568 0.03968 -0.00818
Br4 -0.00881 0.03673 -0.00677
Br5 -0.03249 -0.00330 0.01736
Br6 -0.03066 0.05147 -0.02376
Br7 -0.00037 0.00883 -0.01474
Br8 0.03758 -0.00009 0.00240
Br9 0.00063 -0.02386 0.01485
Br10 -0.00484 0.02794 -0.01734
Br11 0.00471 -0.05090 -0.00261
Br12 0.01569 -0.03912 -0.02315
Br13 0.00347 -0.05009 -0.00214
Br14 0.01971 -0.02030 0.01592
Br15 -0.00669 -0.00438 0.01431
Br16 0.02335 0.06552 0.01298
Br17 -0.00895 0.04074 -0.00735
Br18 -0.00841 0.03680 -0.00699
Br19 -0.03473 -0.00236 0.01784
Br20 -0.03166 0.05147 -0.02333
Br21 -0.00068 0.00909 -0.01442
Br22 0.03782 0.00092 0.00446
Br23 0.00228 -0.02203 0.01292
Br24 -0.00318 0.02792 -0.02010
Br25 0.00402 -0.05158 -0.00302
Br26 0.01559 -0.03779 -0.02345
Br27 -0.05931 0.00254 -0.01593
Br28 0.01988 -0.02089 0.01462
Br29 -0.00422 -0.00471 0.01482
Br30 0.02358 0.06556 0.01249
Br31 -0.00848 0.03961 -0.00816
Br32 -0.00864 0.03700 -0.00635
Br33 -0.03286 -0.00160 0.01610
Br34 -0.03124 0.05171 -0.02258
Br35 -0.00104 0.00793 -0.01460
Br36 0.04000 -0.00052 0.00183
Br37 0.00054 -0.02405 0.01381
Br38 -0.00426 0.02826 -0.01812
Br39 -0.05775 0.00302 -0.01551
Br40 0.01312 -0.03764 -0.02297
Br41 -0.05476 0.00443 -0.01573
Br42 0.01998 -0.01927 0.01571
La1 0.02914 0.00714 0.01451
La2 -0.01010 -0.03570 -0.02702
La3 0.02870 0.00740 0.01432
La4 -0.00997 -0.03673 -0.02756
Ce1 0.02797 0.00546 0.01419
Ce2 -0.00721 -0.03680 -0.02808
Pb1 0.00496 0.04361 0.02566
Pb2 -0.01207 -0.06629 -0.01146
Pb3 0.00448 0.04346 0.02757
Pb4 -0.01493 -0.06640 -0.01058
Pb5 0.00503 0.04341 0.02678
Pb6 -0.01497 -0.06539 -0.01139

strain yy -1%
stress -0.2984 -0.7650 -0.3045 -0.0130 0.0284 -0.0197
ε∞ 4.142649 4.303182 4.222849 -0.002800 -0.088666 0.031144
Zn1 -0.03244 0.05682 -0.00321
Zn2 -0.00779 -0.01247 -0.03821
Zn3 -0.03122 0.05621 -0.00349
Zn4 -0.00747 -0.01071 -0.03486
Zn5 -0.03300 0.05661 -0.00393
Zn6 -0.00959 -0.01093 -0.03640
Br1 0.00470 0.00252 -0.01546
Br2 -0.02594 -0.07041 -0.01071
Br3 0.01207 -0.04675 0.00594
Br4 0.00980 -0.04052 0.00467
Br5 0.03676 0.00223 -0.01886
Br6 0.03566 -0.05982 0.02244
Br7 -0.00030 -0.00705 0.01498
Br8 -0.04334 0.00528 -0.00008
Br9 -0.00086 0.02836 -0.01521
Br10 0.00309 -0.02965 0.02218
Br11 -0.00462 0.05264 0.00436
Br12 -0.01333 0.04308 0.02571
Br13 -0.00541 0.05283 0.00516
Br14 -0.01934 0.02247 -0.01455
Br15 0.00397 0.00416 -0.01527
Br16 -0.02574 -0.07010 -0.00990
Br17 0.00711 -0.04738 0.00713
Br18 0.00870 -0.03972 0.00442
Br19 0.03434 0.00332 -0.01829
Br20 0.03424 -0.05962 0.02375
Br21 -0.00197 -0.00755 0.01445
Br22 -0.04052 0.00416 0.00125
Br23 0.00131 0.02844 -0.01648
Br24 0.00511 -0.03098 0.02091
Br25 -0.00460 0.05256 0.00419
Br26 -0.01557 0.04435 0.02613
Br27 0.05979 -0.00226 0.01583
Br28 -0.01908 0.02424 -0.01648
Br29 0.00446 0.00199 -0.01575
Br30 -0.02614 -0.06928 -0.00989
Br31 0.00910 -0.04603 0.00628
Br32 0.00835 -0.03976 0.00432
Br33 0.03616 0.00371 -0.01958
Br34 0.03452 -0.05767 0.02309
Br35 -0.00096 -0.00798 0.01431
Br36 -0.04030 0.00536 -0.00034
Br37 -0.00133 0.02798 -0.01540
Br38 0.00427 -0.03051 0.02222
Br39 0.06224 -0.00240 0.01633
Br40 -0.01871 0.04496 0.02623
Br41 0.06216 -0.00056 0.01603
Br42 -0.02126 0.02144 -0.01655
La1 -0.02798 -0.00891 -0.01650
La2 0.00741 0.03926 0.03247
La3 -0.02829 -0.00966 -0.01601
La4 0.00738 0.03908 0.03196
Ce1 -0.02868 -0.01002 -0.01528
Ce2 0.00803 0.04193 0.03157
Pb1 -0.00402 -0.04652 -0.02809
Pb2 0.01695 0.06853 0.00996
Pb3 -0.00435 -0.04775 -0.02688
Pb4 0.01489 0.06841 0.01095
Pb5 -0.00324 -0.04858 -0.02844
Pb6 0.01483 0.06860 0.01086

strain zz +1%
stress 0.2162 0.2873 0.8056 -0.0114 -0.0066 -0.0008
ε∞ 4.100712 4.258350 4.178601 -0.001877 -0.086056 0.031043
Zn1 -0.04607 -0.00863 -0.00511
Zn2 -0.01348 0.02573 -0.10891
Zn3 -0.04438 -0.00972 -0.00539
Zn4 -0.01413 0.02624 -0.10601
Zn5 -0.04669 -0.00861 -0.00676
Zn6 -0.01516 0.02782 -0.10758
Br1 -0.00722 0.00341 0.00680
Br2 0.03091 0.05008 0.06715
Br3 0.04405 0.00882 -0.06338
Br4 -0.02144 0.02211 -0.02240
Br5 -0.01008 0.03322 0.03893
Br6 -0.02775 -0.00518 -0.05672
Br7 0.00519 -0.00208 -0.00644
Br8 0.04504 -0.00609 0.05141
Br9 0.00189 -0.01189 0.03200
Br10 -0.00381 0.01234 -0.03611
Br11 -0.00261 -0.06051 0.11360
Br12 0.00849 -0.02453 -0.02093
Br13 -0.00433 -0.05953 0.11562
Br14 0.04437 -0.01374 0.00967
Br15 -0.00948 0.00416 0.00720
Br16 0.03043 0.05102 0.06629
Br17 0.03934 0.00967 -0.06192
Br18 -0.02149 0.02259 -0.02487
Br19 -0.01247 0.03433 0.03979
Br20 -0.02901 -0.00488 -0.05592
Br21 0.00475 -0.00236 -0.00730
Br22 0.04668 -0.00622 0.05354
Br23 0.00389 -0.01097 0.03044
Br24 -0.00141 0.01102 -0.03715
Br25 -0.00325 -0.06114 0.11397
Br26 0.00720 -0.02353 -0.02091
Br27 -0.01021 0.00931 -0.00574
Br28 0.04475 -0.01288 0.01036
Br29 -0.00774 0.00316 0.00658
Br30 0.03029 0.05154 0.06578
Br31 0.04124 0.00891 -0.06349
Br32 -0.02138 0.02318 -0.02206
Br33 -0.01068 0.03486 0.03844
Br34 -0.02894 -0.00313 -0.05557
Br35 0.00444 -0.00318 -0.00689
Br36 0.04804 -0.00633 0.05126
Br37 0.00208 -0.01219 0.03106
Br38 -0.00282 0.01142 -0.03580
Br39 -0.00818 0.00925 -0.00506
Br40 0.00444 -0.02301 -0.02044
Br41 -0.00671 0.01089 -0.00538
Br42 0.04473 -0.01347 0.01017
La1 -0.02461 0.00220 -0.02065
La2 0.01357 -0.01263 -0.01450
La3 -0.02515 0.00326 -0.02211
La4 0.01351 -0.01304 -0.01616
Ce1 -0.02532 0.00104 -0.02140
Ce2 0.01492 -0.01343 -0.01654
Pb1 -0.00375 0.01798 0.06076
Pb2 -0.01740 -0.04381 -0.01996
Pb3 -0.00378 0.01822 0.06213
Pb4 -0.01999 -0.04474 -0.01913
Pb5 -0.00347 0.01696 0.06167
Pb6 -0.01987 -0.04330 -0.01996

strain zz -1%
stress -0.2314 -0.3070 -0.8758 0.0065 0.0047 -0.0029
ε∞ 4.142326 4.295070 4.229343 -0.002296 -0.090198 0.028510
Zn1 0.05025 0.00632 0.00945
Zn2 0.01811 -0.03148 0.12233
Zn3 0.05101 0.00551 0.00857
Zn4 0.01851 -0.03080 0.12483
Zn5 0.04956 0.00562 0.00862
Zn6 0.01686 -0.03052 0.12401
Br1 0.00818 -0.00386 -0.00681
Br2 -0.03406 -0.05502 -0.07756
Br3 -0.04405 -0.00927 0.06579
Br4 0.02531 -0.02482 0.02769
Br5 0.01264 -0.03729 -0.04223
Br6 0.03076 0.00800 0.06387
Br7 -0.00517 0.00394 0.00525
Br8 -0.05252 0.00770 -0.05821
Br9 -0.00321 0.01388 -0.02915
Br10 0.00249 -0.01155 0.03758
Br11 0.00284 0.06530 -0.12920
Br12 -0.00503 0.02255 0.02033
Br13 0.00263 0.06532 -0.13006
Br14 -0.04772 0.01557 -0.01220
Br15 0.00644 -0.00262 -0.00732
Br16 -0.03309 -0.05532 -0.07592
Br17 -0.04754 -0.00955 0.06635
Br18 0.02464 -0.02449 0.02992
Br19 0.01035 -0.03638 -0.04208
Br20 0.02962 0.00791 0.06480
Br21 -0.00664 0.00402 0.00603
Br22 -0.05124 0.00772 -0.05709
Br23 -0.00142 0.01496 -0.03081
Br24 0.00383 -0.01165 0.03448
Br25 0.00284 0.06520 -0.13016
Br26 -0.00603 0.02407 0.02043
Br27 0.00610 -0.00870 0.00449
Br28 -0.04767 0.01581 -0.01639
Br29 0.00771 -0.00405 -0.00661
Br30 -0.03310 -0.05503 -0.07591
Br31 -0.04701 -0.00874 0.06629
Br32 0.02397 -0.02486 0.02751
Br33 0.01226 -0.03574 -0.04375
Br34 0.03020 0.00820 0.06443
Br35 -0.00576 0.00325 0.00521
Br36 -0.05008 0.00762 -0.05891
Br37 -0.00400 0.01366 -0.02940
Br38 0.00334 -0.01126 0.03648
Br39 0.00808 -0.00828 0.00471
Br40 -0.00887 0.02429 0.02055
Br41 0.00955 -0.00656 0.00440
Br42 -0.04970 0.01549 -0.01477
La1 0.02790 -0.00878 0.01868
La2 -0.01657 0.01938 0.02080
La3 0.02774 -0.01033 0.02056
La4 -0.01641 0.01854 0.02149
Ce1 0.02663 -0.01033 0.02116
Ce2 -0.01408 0.02121 0.02076
Pb1 0.00610 -0.01962 -0.06263
Pb2 0.02254 0.04550 0.02028
Pb3 0.00527 -0.02121 -0.06081
Pb4 0.02015 0.04625 0.02137
Pb5 0.00665 -0.02068 -0.06279
Pb6 0.01991 0.04599 0.02129

strain yz +2%
stress -0.0183 -0.0010 -0.0367 0.4257 -0.0157 -0.0259
ε∞ 4.122837 4.278685 4.205235 -0.006704 -0.090205 0.031913
Zn1 -0.00964 0.02937 0.03031
Zn2 -0.02057 0.09146 0.03195
Zn3 -0.00846 0.02816 0.02918
Zn4 -0.01965 0.09161 0.03438
Zn5 -0.01064 0.02838 0.02947
Zn6 -0.02170 0.09252 0.03437
Br1 -0.00741 0.02421 0.00548
Br2 -0.02022 -0.00658 0.05311
Br3 0.02749 -0.00863 -0.01141
Br4 0.02280 0.00359 0.00890
Br5 -0.00403 0.02795 0.05795
Br6 0.01318 -0.04152 -0.01105
Br7 0.00326 -0.01359 -0.00480
Br8 -0.02668 0.00760 -0.00617
Br9 -0.00675 0.03143 -0.03359
Br10 0.00715 -0.02722 0.03568
Br11 -0.00234 -0.02511 -0.09401
Br12 0.00092 -0.02950 -0.04248
Br13 -0.00319 -0.02397 -0.09272
Br14 -0.03712 0.01557 -0.00355
Br15 -0.00923 0.02511 0.00521
Br16 -0.02035 -0.00827 0.05482
Br17 0.02326 -0.00927 -0.00859
Br18 0.02234 0.00332 0.00792
Br19 -0.00551 0.02884 0.05884
Br20 0.01156 -0.04154 -0.01017
Br21 0.00370 -0.01329 -0.00540
Br22 -0.02580 0.00860 -0.00521
Br23 -0.00344 0.03099 -0.03581
Br24 0.01065 -0.03003 0.03237
Br25 -0.00299 -0.02522 -0.09537
Br26 -0.00001 -0.02909 -0.04356
Br27 0.04107 -0.06225 0.02008
Br28 -0.03667 0.01709 -0.00514
Br29 -0.00765 0.02428 0.00535
Br30 -0.02066 -0.00808 0.05460
Br31 0.02489 -0.00862 -0.01169
Br32 0.02270 0.00455 0.01026
Br33 -0.00439 0.02914 0.05704
Br34 0.01210 -0.04060 -0.00846
Br35 0.00276 -0.01391 -0.00536
Br36 -0.02433 0.00739 -0.00681
Br37 -0.00701 0.03034 -0.03438
Br38 0.00995 -0.02892 0.03411
Br39 0.04278 -0.06176 0.02012
Br40 -0.00276 -0.02864 -0.04309
Br41 0.04374 -0.06087 0.01911
Br42 -0.03803 0.01768 -0.00302
La1 0.04158 0.02435 0.03613
La2 -0.04261 -0.07585 -0.02601
La3 0.04222 0.02458 0.03819
La4 -0.04236 -0.07572 -0.02640
Ce1 0.04067 0.02241 0.03874
Ce2 -0.04077 -0.07605 -0.02938
Pb1 0.00141 0.06991 0.00653
Pb2 0.01945 -0.03575 -0.05403
Pb3 0.00100 0.07044 0.00933
Pb4 0.01866 -0.03590 -0.05435
Pb5 0.00313 0.07042 0.00662
Pb6 0.01856 -0.03556 -0.05414

strain yz -2%
stress 0.0032 -0.0391 -0.0007 -0.4300 0.0200 0.0214
ε∞ 4.120128 4.274511 4.201462 0.002492 -0.085967 0.027411
Zn1 0.00623 -0.03048 -0.03116
Zn2 0.02661 -0.09906 -0.03183
Zn3 0.00753 -0.03119 -0.03114
Zn4 0.02533 -0.09793 -0.02879
Zn5 0.00594 -0.03014 -0.03290
Zn6 0.02481 -0.09702 -0.03110
Br1 0.00814 -0.02716 -0.00619
Br2 0.01439 -0.00110 -0.05175
Br3 -0.02360 0.00638 0.00942
Br4 -0.01976 -0.00435 -0.01438
Br5 0.00663 -0.03664 -0.06422
Br6 -0.00899 0.04642 0.01097
Br7 -0.00345 0.01783 0.00546
Br8 0.02152 -0.00486 0.01047
Br9 0.00557 -0.02624 0.03536
Br10 -0.00883 0.02418 -0.03198
Br11 0.00307 0.03267 0.09471
Br12 0.00072 0.03255 0.04403
Br13 0.00190 0.03242 0.09461
Br14 0.03276 -0.01607 0.00628
Br15 0.00615 -0.02619 -0.00605
Br16 0.01500 0.00129 -0.05270
Br17 -0.02751 0.00743 0.00849
Br18 -0.02003 -0.00310 -0.01372
Br19 0.00342 -0.03552 -0.06403
Br20 -0.00977 0.04657 0.01188
Br21 -0.00593 0.01736 0.00594
Br22 0.02351 -0.00589 0.01283
Br23 0.00616 -0.02381 0.03447
Br24 -0.00861 0.02575 -0.03283
Br25 0.00305 0.03205 0.09536
Br26 -0.00065 0.03482 0.04521
Br27 -0.04360 0.06306 -0.02366
Br28 0.03272 -0.01650 0.00439
Br29 0.00741 -0.02768 -0.00609
Br30 0.01513 0.00190 -0.05296
Br31 -0.02681 0.00699 0.01011
Br32 -0.02089 -0.00428 -0.01535
Br33 0.00598 -0.03475 -0.06534
Br34 -0.00968 0.04780 0.01011
Br35 -0.00425 0.01640 0.00546
Br36 0.02462 -0.00504 0.01032
Br37 0.00526 -0.02572 0.03495
Br38 -0.00985 0.02550 -0.03120
Br39 -0.04133 0.06295 -0.02274
Br40 -0.00352 0.03509 0.04530
Br41 -0.03951 0.06530 -0.02253
Br42 0.03186 -0.01844 0.00343
La1 -0.03911 -0.01906 -0.03468
La2 0.04198 0.07080 0.02869
La3 -0.04042 -0.01982 -0.03620
La4 0.04177 0.06952 0.02795
Ce1 -0.03942 -0.01988 -0.03559
Ce2 0.04353 0.07317 0.03042
Pb1 0.00186 -0.07962 -0.01690
Pb2 -0.01313 0.04477 0.06035
Pb3 0.00142 -0.08151 -0.01664
Pb4 -0.01720 0.04477 0.06265
Pb5 0.00109 -0.08230 -0.01642
Pb6 -0.01721 0.04559 0.06143

strain xz +2%
stress -0.1102 -0.0608 -0.0246 -0.0186 0.3743 0.0043
ε∞ 4.116110 4.277029 4.205299 -0.004745 -0.083735 0.031750
Zn1 0.10467 -0.02410 -0.12690
Zn2 0.03240 -0.00918 -0.03324
Zn3 0.10464 -0.02498 -0.12673
Zn4 0.03176 -0.00757 -0.03105
Zn5 0.10262 -0.02487 -0.12846
Zn6 0.03132 -0.00682 -0.03222
Br1 0.05290 0.00181 -0.00461
Br2 -0.00721 -0.02359 0.05255
Br3 -0.10790 0.02012 0.11213
Br4 0.01008 0.02337 -0.04024
Br5 0.00297 0.00486 -0.01699
Br6 -0.00743 0.01744 -0.05214
Br7 -0.08556 0.00339 0.00071
Br8 -0.02031 -0.02637 0.08537
Br9 0.07013 -0.01229 -0.00068
Br10 -0.04945 0.00833 -0.00266
Br11 0.00013 -0.00739 -0.00400
Br12 -0.02151 0.00169 0.01712
Br13 -0.00106 -0.00637 -0.00447
Br14 -0.01379 -0.02806 0.06379
Br15 0.05024 0.00305 -0.00659
Br16 -0.00841 -0.02383 0.05131
Br17 -0.11146 0.02066 0.11165
Br18 0.00687 0.02401 -0.04127
Br19 0.00045 0.00652 -0.01655
Br20 -0.00890 0.01734 -0.05127
Br21 -0.08509 0.00335 0.00337
Br22 -0.01832 -0.02682 0.08782
Br23 0.07290 -0.01002 -0.00297
Br24 -0.04701 0.00890 -0.00443
Br25 0.00007 -0.00777 -0.00445
Br26 -0.02239 0.00361 0.01620
Br27 0.02724 0.02327 -0.01681
Br28 -0.01198 -0.02720 0.06354
Br29 0.05297 0.00147 -0.00476
Br30 -0.00910 -0.02351 0.05079
Br31 -0.11007 0.02063 0.11257
Br32 0.00831 0.02430 -0.03974
Br33 0.00243 0.00709 -0.01768
Br34 -0.01011 0.01838 -0.05174
Br35 -0.08604 0.00234 0.00018
Br36 -0.01723 -0.02682 0.08559
Br37 0.06973 -0.01208 -0.00067
Br38 -0.04773 0.00892 -0.00349
Br39 0.02912 0.02303 -0.01651
Br40 -0.02533 0.00419 0.01677
Br41 0.03104 0.02495 -0.01755
Br42 -0.01463 -0.02815 0.06424
La1 -0.02369 0.03346 -0.02664
La2 0.02058 -0.01895 0.02243
La3 -0.02469 0.03394 -0.02595
La4 0.01980 -0.01966 0.02242
Ce1 -0.02363 0.03211 -0.02577
Ce2 0.01951 -0.01986 0.02002
Pb1 0.03041 -0.00648 0.02257
Pb2 -0.00577 0.01190 -0.05032
Pb3 0.02960 -0.00690 0.02442
Pb4 -0.00899 0.01301 -0.04989
Pb5 0.02931 -0.00555 0.02206
Pb6 -0.00940 0.01376 -0.05021

strain xz -2%
stress 0.0772 0.0476 -0.0015 0.0171 -0.3694 -0.0089
ε∞ 4.126845 4.276390 4.202126 0.000554 -0.092188 0.027857
Zn1 -0.09323 0.01858 0.11958
Zn2 -0.02368 0.01097 0.02845
Zn3 -0.09078 0.01760 0.11833
Zn4 -0.02351 0.01057 0.03176
Zn5 -0.09260 0.01870 0.11865
Zn6 -0.02555 0.01174 0.03047
Br1 -0.05160 -0.00117 0.00214
Br2 0.00673 0.02130 -0.05070
Br3 0.09773 -0.01733 -0.10128
Br4 -0.00737 -0.02453 0.03828
Br5 -0.00012 -0.00630 0.01744
Br6 0.00838 -0.01650 0.05082
Br7 0.08456 -0.00313 0.00196
Br8 0.00984 0.02510 -0.08715
Br9 -0.06660 0.01065 -0.00025
Br10 0.04350 -0.00493 0.00719
Br11 0.00161 0.00661 0.00382
Br12 0.02620 -0.00546 -0.01836
Br13 0.00077 0.00661 0.00550
Br14 0.01063 0.02772 -0.06053
Br15 -0.05266 -0.00056 0.00409
Br16 0.00828 0.02226 -0.04883
Br17 0.09320 -0.01743 -0.09873
Br18 -0.00472 -0.02434 0.03912
Br19 -0.00225 -0.00597 0.01807
Br20 0.00746 -0.01622 0.05173
Br21 0.08185 -0.00320 -0.00085
Br22 0.01083 0.02544 -0.08646
Br23 -0.06538 0.01032 -0.00115
Br24 0.04480 -0.00663 0.00474
Br25 0.00096 0.00624 0.00364
Br26 0.02490 -0.00468 -0.01735
Br27 -0.03177 -0.02198 0.01557
Br28 0.00923 0.02796 -0.06384
Br29 -0.05258 -0.00130 0.00229
Br30 0.00885 0.02275 -0.04874
Br31 0.09419 -0.01722 -0.10135
Br32 -0.00670 -0.02444 0.03800
Br33 -0.00054 -0.00538 0.01613
Br34 0.00935 -0.01521 0.05221
Br35 0.08381 -0.00388 0.00200
Br36 0.01214 0.02518 -0.08823
Br37 -0.06669 0.00990 -0.00147
Br38 0.04352 -0.00587 0.00711
Br39 -0.02964 -0.02140 0.01619
Br40 0.02227 -0.00449 -0.01733
Br41 -0.02868 -0.01995 0.01657
Br42 0.00993 0.02784 -0.06312
La1 0.02627 -0.03295 0.03151
La2 -0.02097 0.01793 -0.02606
La3 0.02649 -0.03391 0.03127
La4 -0.02016 0.01741 -0.02706
Ce1 0.02487 -0.03427 0.03217
Ce2 -0.01669 0.02069 -0.02570
Pb1 -0.02960 0.01018 -0.02541
Pb2 0.01021 -0.01461 0.04964
Pb3 -0.02957 0.00930 -0.02407
Pb4 0.00863 -0.01594 0.05116
Pb5 -0.02736 0.00711 -0.02409
Pb6 0.00902 -0.01548 0.05052

strain xy +2%
stress -0.0012 0.0154 -0.0035 -0.0241 0.0088 0.3911
ε∞ 4.125151 4.274524 4.202990 0.000902 -0.088793 0.018166
Zn1 0.10860 0.06403 -0.03065
Zn2 -0.06942 0.05626 0.00065
Zn3 0.10921 0.06299 -0.03111
Zn4 -0.06931 0.05636 0.00395
Zn5 0.10758 0.06372 -0.03235
Zn6 -0.07130 0.05833 0.00234
Br1 -0.04751 0.00987 -0.00551
Br2 0.01393 0.05086 -0.01178
Br3 -0.00006 -0.01419 0.03599
Br4 0.01033 -0.00414 0.01888
Br5 -0.08907 -0.05551 0.02083
Br6 0.01822 -0.06152 0.00814
Br7 0.02853 -0.00836 0.00460
Br8 0.00676 0.04391 -0.02077
Br9 -0.00185 0.00024 -0.00946
Br10 0.00052 0.00511 0.01508
Br11 -0.01063 0.00103 -0.02345
Br12 0.01400 0.00931 -0.00717
Br13 -0.01212 0.00125 -0.02298
Br14 0.00716 0.02663 -0.02439
Br15 -0.04944 0.00790 -0.00497
Br16 0.01388 0.05108 -0.01141
Br17 -0.00301 -0.01264 0.03696
Br18 0.01109 -0.00325 0.01936
Br19 -0.09143 -0.05421 0.02209
Br20 0.01703 -0.06134 0.00866
Br21 0.02619 -0.00693 0.00512
Br22 0.00782 0.04156 -0.01956
Br23 -0.00065 0.00140 -0.00960
Br24 0.00126 0.00546 0.01468
Br25 -0.01102 0.00001 -0.02439
Br26 0.01564 0.01181 -0.00703
Br27 0.04446 -0.11209 0.02756
Br28 0.00687 0.02740 -0.02619
Br29 -0.04797 0.00916 -0.00552
Br30 0.01377 0.05174 -0.01180
Br31 -0.00304 -0.01388 0.03650
Br32 0.01057 -0.00267 0.01993
Br33 -0.08979 -0.05364 0.02022
Br34 0.01694 -0.06043 0.00829
Br35 0.02779 -0.00928 0.00418
Br36 0.00975 0.04343 -0.02123
Br37 -0.00188 -0.00001 -0.00980
Br38 0.00013 0.00611 0.01626
Br39 0.04676 -0.11275 0.02793
Br40 0.01289 0.01271 -0.00670
Br41 0.04825 -0.10991 0.02707
Br42 0.00803 0.02789 -0.02544
La1 -0.02242 0.05257 0.00931
La2 0.01508 -0.02990 -0.02284
La3 -0.02238 0.05271 0.01007
La4 0.01558 -0.03006 -0.02365
Ce1 -0.02271 0.05105 0.01045
Ce2 0.01868 -0.02519 -0.02359
Pb1 -0.03791 0.02516 0.02112
Pb2 0.01313 -0.06512 -0.01109
Pb3 -0.03862 0.02439 0.02245
Pb4 0.01195 -0.06544 -0.00822
Pb5 -0.03662 0.02416 0.02292
Pb6 0.01175 -0.06513 -0.00893

strain xy -2%
stress -0.0388 -0.0577 -0.0077 0.0233 -0.0043 -0.3912
ε∞ 4.116902 4.277101 4.203093 -0.005034 -0.086636 0.040765
Zn1 -0.11976 -0.06570 0.02819
Zn2 0.07082 -0.04595 -0.00828
Zn3 -0.11790 -0.06655 0.02763
Zn4 0.07056 -0.04466 -0.00604
Zn5 -0.12012 -0.06599 0.02733
Zn6 0.06971 -0.04480 -0.00698
Br1 0.04632 -0.00812 0.00251
Br2 -0.01484 -0.05288 0.01420
Br3 0.00401 0.00920 -0.03631
Br4 -0.00922 0.00365 -0.02230
Br5 0.10174 0.05539 -0.02122
Br6 -0.01687 0.05864 -0.00867
Br7 -0.02704 0.00914 -0.00306
Br8 -0.01476 -0.04292 0.02423
Br9 0.00459 0.00007 0.00962
Br10 -0.00655 -0.00317 -0.01119
Br11 0.00949 -0.00099 0.02228
Br12 -0.01365 -0.01831 0.00635
Br13 0.00891 -0.00016 0.02310
Br14 -0.00635 -0.02796 0.02815
Br15 0.04471 -0.00439 0.00198
Br16 -0.01438 -0.05242 0.01451
Br17 -0.00116 0.00802 -0.03528
Br18 -0.01061 0.00358 -0.02326
Br19 0.09936 0.05609 -0.02148
Br20 -0.01807 0.05863 -0.00744
Br21 -0.02682 0.00756 -0.00380
Br22 -0.01306 -0.04065 0.02641
Br23 0.00746 0.00066 0.00669
Br24 -0.00349 -0.00471 -0.01482
Br25 0.00918 -0.00077 0.02268
Br26 -0.01761 -0.01809 0.00638
Br27 -0.03624 0.10821 -0.02688
Br28 -0.00566 -0.02768 0.02661
Br29 0.04582 -0.00786 0.00247
Br30 -0.01445 -0.05229 0.01442
Br31 0.00126 0.00947 -0.03643
Br32 -0.01062 0.00316 -0.02318
Br33 0.10146 0.05671 -0.02258
Br34 -0.01739 0.05973 -0.00714
Br35 -0.02765 0.00826 -0.00317
Br36 -0.01231 -0.04279 0.02389
Br37 0.00407 -0.00024 0.00872
Br38 -0.00431 -0.00454 -0.01305
Br39 -0.03447 0.10915 -0.02630
Br40 -0.02049 -0.01822 0.00658
Br41 -0.03339 0.10975 -0.02617
Br42 -0.00884 -0.02933 0.02699
La1 0.01535 -0.05939 -0.00762
La2 -0.00964 0.03957 0.02470
La3 0.01461 -0.06007 -0.00799
La4 -0.01010 0.03847 0.02445
Ce1 0.01452 -0.06067 -0.00748
Ce2 -0.01047 0.03706 0.02384
Pb1 0.04058 -0.02721 -0.02363
Pb2 -0.01001 0.06813 0.01181
Pb3 0.04047 -0.02775 -0.02185
Pb4 -0.01360 0.06818 0.01095
Pb5 0.04036 -0.02834 -0.02472
Pb6 -0.01342 0.06908 0.01068
```

For the strain xx, ε∞ xx has the slope (4.090001 − 4.153660)/0.02 = -3.1830. The slope of the inverse is −ε∞⁻¹ (slope) ε∞⁻¹. Here and for the indices, ε∞ is the unstrained one of the permittivity's run, from a mesh of 2×2×2, whose xx, yy, zz, yz, xz and xy are 4.1323, 4.2934, 4.2657, 0.0198, -0.0763, 0.0287. With the light's pairs xx, yy, zz, yz, xz and xy as rows and the strains as columns, and averaged over the symmetry, p with the atoms held is:

```
 0.187   0.124   0.122  -0.004   0.015  -0.012
 0.131   0.143   0.100  -0.006  -0.001   0.003
 0.126   0.106   0.139  -0.005  -0.005   0.000
-0.010  -0.005  -0.002   0.012   0.007  -0.008
 0.008   0.001  -0.007   0.006  -0.012   0.003
-0.005   0.006  -0.009  -0.006  -0.005   0.032
```

The strain's forces shift the atoms by the inverse of the force constants times those forces, and the Raman tensors turn the shifts into a further change of ε∞, 4π/V times their product. That adds:

```
 0.099   0.044   0.098  -0.020   0.007  -0.030
 0.050   0.068   0.074   0.005   0.004   0.010
 0.073   0.077   0.062   0.001  -0.004   0.009
-0.012   0.011   0.010  -0.002  -0.007   0.009
 0.017  -0.006  -0.014   0.001  -0.016   0.002
-0.013   0.018   0.018   0.000   0.012  -0.002
```

So the whole tensor is:

```
 0.286   0.168   0.219  -0.024   0.022  -0.043
 0.181   0.210   0.174  -0.001   0.003   0.013
 0.199   0.182   0.201  -0.004  -0.008   0.010
-0.022   0.006   0.008   0.010   0.000   0.001
 0.026  -0.005  -0.021   0.007  -0.028   0.004
-0.018   0.023   0.009  -0.006   0.007   0.030
```

The strain xx was repeated from a mesh of 2×2×2, which returned these values of ε∞ for its two senses:

```
4.100729 4.269773 4.242325 0.021446 -0.077115 0.029032
4.165248 4.318044 4.289857 0.018233 -0.075436 0.028234
```

Its largest entry is p₁₁ = 0.286. The tests of the frequencies move the ions' part by up to 0.0001, and an error of 6% in every Raman tensor, half of the largest change that the finer mesh made in a tensor's square, by up to 0.0063. That repeat moves its column by up to 0.0048. In quadrature, and rounded up, that is ±0.008. The cutoff and the size of the strains weren't tested.

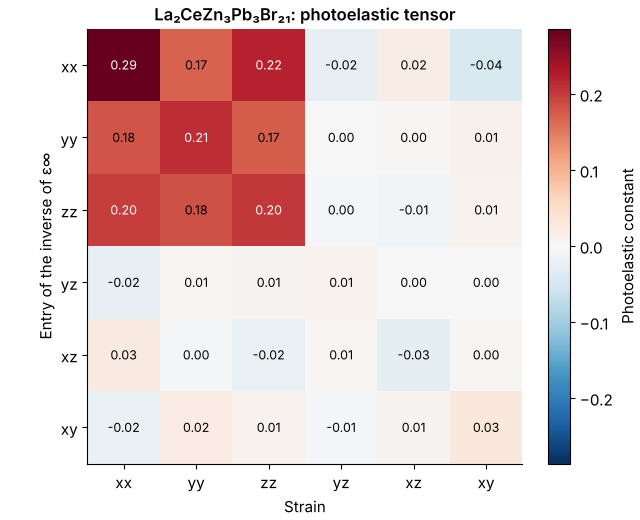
The photoelastic constants of polymorph F1 of La2CeZn3Pb3Br21, with the atoms free: the change of each entry of the inverse of ε∞ for each strain.

The same stresses and forces give the elastic constants in GPa, with the atoms free:

```
38.0  20.3  14.2   1.3  -0.1   0.9
20.3  49.8  17.8   1.3  -3.0   1.5
14.2  17.8  49.0   0.5  -3.2   0.7
 1.3   1.3   0.5  13.5  -0.2  -3.4
-0.1  -3.0  -3.2  -0.2   7.9   2.2
 0.9   1.5   0.7  -3.4   2.2  11.8
```

Their inverse gives the strains for a pressure of 1 GPa as -1.6642, -0.9624, -1.2909, 0.4347, -1.0762, 0.6460%. Through p, ε∞ then changes by 0.16800, 0.13337 and 0.13714 along x, y and z, and over 2n that is 0.04132, 0.03218 and 0.03320 in the index for each GPa.

Sound bends light in proportion to n⁶p²/ρv³. The density ρ is 5328 kg/m³, and the speed v of a compression along each axis, taken as √(C/ρ) with that axis's own constant, is 2671, 3057 and 3033 m/s. With the light's polarisation as rows and the sound's direction as columns, the figures in 10⁻¹⁵ s³/kg are:

```
56.90  13.07  22.87
25.50  23.03  16.15
30.26  16.96  21.16
```

That leaves out the coupling to shear waves along an axis of low symmetry.

The error bars are numerical, and rounded up. They leave out the functional's own error, which is usually the larger, and all effects of temperature.

```
Our DFT code, r²SCAN+rVV10+U with spin, the stress and forces of a strained cell: 60 atoms (P1 at rest), 3×3×2 k-points, 500 eV, 89 s (median of 12 runs) on one NVIDIA GB200 GPU
Our DFT code, HSE06 with spin, ε∞ of a strained cell: 60 atoms (P1 at rest), 2×2×1 k-points, 500 eV, 15.8 min (median of 12 runs) on one NVIDIA GB200 GPU
Our DFT code, HSE06 with spin, ε∞ of a strained cell, from a finer mesh: 60 atoms (P1 at rest), 2×2×2 k-points, 500 eV, 31.8 min (median of 2 runs) on one NVIDIA GB200 GPU
```
